# Thermoelectric transport: Mn3VSb3O13, polymorph F3

The bands are VASP's, in r²SCAN, with a Hubbard U where the polymorph has one.

The nominal charges in Mn3VSb3O13 are Mn +2, V +5, Sb +5 and O -2.

## Thermoelectric transport in Mn3VSb3O13 (F3)

The values are those of state F3-1, which stands for the polymorph. The bands, and any rates of scattering, are those of the calculation of the carriers.

### From the bands alone

The Seebeck coefficient S is the mean entropy that a carrier takes with it, over its charge. It depends on how the time between collisions changes with energy, and not on its size, so with few carriers, all of one kind, the bands nearly settle it. Rigid bands are filled to each doping. Two simple models show how much it hangs on the scattering: one time for all carriers, and a rate in proportion to the density of states, as sound waves give. σ/τ is the conductivity for each second of that one time. A mean S is tr(σS)/tr σ, in which each direction counts by its conductivity, so off-diagonal terms can put it outside the three entries shown. The second model's rate can turn the sign of S, which is that model's doing and no prediction. Where heat excites about as many carriers as the doping gives, electrons and holes cancel in S, which then hangs on the gap and on the ratio of their times.

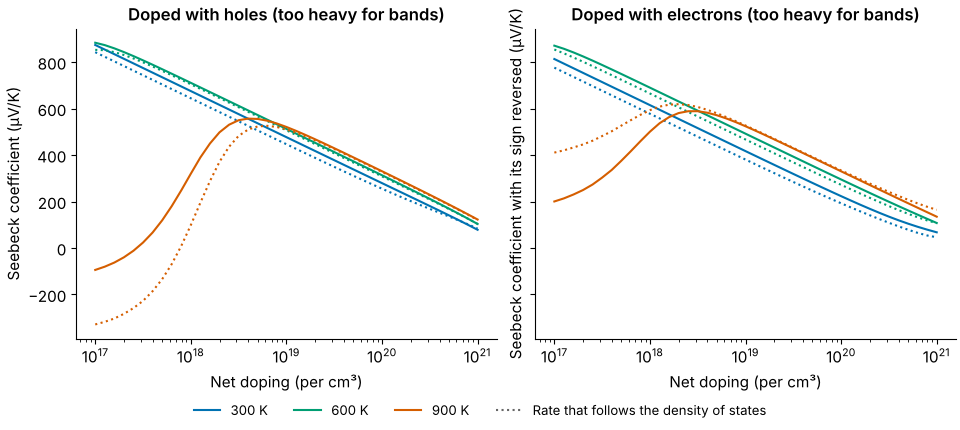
The Seebeck coefficient of Mn3VSb3O13 (F3) from its bands alone, for grains side by side. Solid lines give every carrier the same time between collisions, and dotted ones a rate of scattering in proportion to the density of states. Where the carriers are too heavy for bands, the values are only formal.

With holes, which are too heavy for band transport, so that these are formal values, BoltzTraP2's sums give the following, with S in μV/K:

| T (K) | Net doping per cm³ | Fermi level into the band (eV) | S xx | S yy | S zz | Mean S | Mean S in the second model | σ/τ (S/(m s)) |
| --- | --- | --- | --- | --- | --- | --- | --- | --- |
| 300 | 10¹⁷ | −0.206 | +921 | +850 | +836 | +874 | +843 | 6.19×10¹⁴ |
| 300 | 3×10¹⁷ | −0.178 | +827 | +756 | +742 | +779 | +748 | 1.86×10¹⁵ |
| 300 | 10¹⁸ | −0.147 | +723 | +652 | +638 | +675 | +644 | 6.19×10¹⁵ |
| 300 | 3×10¹⁸ | −0.118 | +628 | +557 | +543 | +581 | +550 | 1.85×10¹⁶ |
| 300 | 10¹⁹ | −0.087 | +524 | +454 | +439 | +477 | +447 | 6.17×10¹⁶ |
| 300 | 3×10¹⁹ | −0.058 | +429 | +360 | +345 | +382 | +354 | 1.84×10¹⁷ |
| 300 | 10²⁰ | −0.025 | +324 | +259 | +241 | +279 | +255 | 6.04×10¹⁷ |
| 300 | 3×10²⁰ | +0.009 | +227 | +170 | +145 | +185 | +172 | 1.73×10¹⁸ |
| 300 | 10²¹ | +0.062 | +114 | +82 | +34 | +78 | +83 | 4.87×10¹⁸ |
| 600 | 10¹⁷ | −0.461 | +728 | +785 | +876 | +883 | +853 | 4.54×10¹⁴ |
| 600 | 3×10¹⁷ | −0.405 | +822 | +804 | +791 | +812 | +803 | 1.34×10¹⁵ |
| 600 | 10¹⁸ | −0.343 | +744 | +715 | +689 | +711 | +704 | 4.44×10¹⁵ |
| 600 | 3×10¹⁸ | −0.286 | +652 | +622 | +594 | +616 | +610 | 1.33×10¹⁶ |
| 600 | 10¹⁹ | −0.223 | +548 | +519 | +490 | +512 | +507 | 4.43×10¹⁶ |
| 600 | 3×10¹⁹ | −0.166 | +453 | +424 | +395 | +418 | +412 | 1.32×10¹⁷ |
| 600 | 10²⁰ | −0.102 | +349 | +320 | +292 | +313 | +308 | 4.35×10¹⁷ |
| 600 | 3×10²⁰ | −0.040 | +251 | +226 | +196 | +216 | +213 | 1.25×10¹⁸ |
| 600 | 10²¹ | +0.043 | +138 | +120 | +96 | +103 | +104 | 3.53×10¹⁸ |
| 900 | 10¹⁷ | −0.583 | −378 | −101 | +55 | −94 | −329 | 4.99×10¹⁵ |
| 900 | 3×10¹⁷ | −0.571 | −331 | −32 | +166 | +15 | −235 | 4.96×10¹⁵ |
| 900 | 10¹⁸ | −0.532 | −165 | +155 | +429 | +320 | +99 | 5.72×10¹⁵ |
| 900 | 3×10¹⁸ | −0.463 | +226 | +402 | +576 | +546 | +473 | 1.09×10¹⁶ |
| 900 | 10¹⁹ | −0.373 | +496 | +510 | +527 | +521 | +510 | 3.34×10¹⁶ |
| 900 | 3×10¹⁹ | −0.287 | +459 | +447 | +438 | +434 | +430 | 9.90×10¹⁶ |
| 900 | 10²⁰ | −0.192 | +362 | +347 | +335 | +330 | +328 | 3.25×10¹⁷ |
| 900 | 3×10²⁰ | −0.101 | +265 | +252 | +242 | +234 | +231 | 9.36×10¹⁷ |
| 900 | 10²¹ | +0.012 | +154 | +144 | +146 | +123 | +121 | 2.66×10¹⁸ |

With four different tenths of the k-points left out of the fit, the mean S at 300 K and 10¹⁹ holes per cm³ is +476.8, +476.5, +476.2 and +476.7.

With electrons, which are too heavy for band transport, so that these are formal values, BoltzTraP2's sums give the following, with S in μV/K:

| T (K) | Net doping per cm³ | Fermi level into the band (eV) | S xx | S yy | S zz | Mean S | Mean S in the second model | σ/τ (S/(m s)) |
| --- | --- | --- | --- | --- | --- | --- | --- | --- |
| 300 | 10¹⁷ | −0.185 | −828 | −801 | −811 | −813 | −776 | 6.12×10¹⁴ |
| 300 | 3×10¹⁷ | −0.156 | −733 | −706 | −716 | −719 | −681 | 1.84×10¹⁵ |
| 300 | 10¹⁸ | −0.125 | −629 | −602 | −613 | −615 | −578 | 6.12×10¹⁵ |
| 300 | 3×10¹⁸ | −0.097 | −535 | −508 | −519 | −520 | −483 | 1.84×10¹⁶ |
| 300 | 10¹⁹ | −0.065 | −431 | −404 | −417 | −417 | −381 | 6.10×10¹⁶ |
| 300 | 3×10¹⁹ | −0.035 | −337 | −310 | −329 | −323 | −289 | 1.82×10¹⁷ |
| 300 | 10²⁰ | +0.001 | −237 | −208 | −247 | −223 | −192 | 5.94×10¹⁷ |
| 300 | 3×10²⁰ | +0.044 | −151 | −120 | −205 | −139 | −112 | 1.70×10¹⁸ |
| 300 | 10²¹ | +0.126 | −75 | −42 | −136 | −68 | −46 | 5.18×10¹⁸ |
| 600 | 10¹⁷ | −0.420 | −884 | −842 | −928 | −871 | −854 | 5.52×10¹⁴ |
| 600 | 3×10¹⁷ | −0.364 | −802 | −767 | −874 | −792 | −768 | 1.63×10¹⁵ |
| 600 | 10¹⁸ | −0.301 | −700 | −666 | −775 | −690 | −665 | 5.42×10¹⁵ |
| 600 | 3×10¹⁸ | −0.244 | −605 | −571 | −681 | −596 | −570 | 1.63×10¹⁶ |
| 600 | 10¹⁹ | −0.182 | −502 | −468 | −578 | −492 | −467 | 5.42×10¹⁶ |
| 600 | 3×10¹⁹ | −0.124 | −407 | −373 | −484 | −398 | −373 | 1.62×10¹⁷ |
| 600 | 10²⁰ | −0.058 | −304 | −270 | −383 | −295 | −272 | 5.35×10¹⁷ |
| 600 | 3×10²⁰ | +0.011 | −211 | −178 | −293 | −203 | −184 | 1.56×10¹⁸ |
| 600 | 10²¹ | +0.113 | −109 | −84 | −184 | −108 | −107 | 4.79×10¹⁸ |
| 900 | 10¹⁷ | −0.526 | −423 | −175 | −62 | −200 | −411 | 5.15×10¹⁵ |
| 900 | 3×10¹⁷ | −0.514 | −464 | −248 | −178 | −296 | −477 | 5.44×10¹⁵ |
| 900 | 10¹⁸ | −0.475 | −562 | −437 | −469 | −501 | −593 | 7.32×10¹⁵ |
| 900 | 3×10¹⁸ | −0.406 | −598 | −555 | −652 | −589 | −609 | 1.57×10¹⁶ |
| 900 | 10¹⁹ | −0.315 | −525 | −501 | −612 | −524 | −527 | 4.94×10¹⁶ |
| 900 | 3×10¹⁹ | −0.229 | −433 | −412 | −523 | −433 | −435 | 1.47×10¹⁷ |
| 900 | 10²⁰ | −0.133 | −329 | −309 | −420 | −330 | −334 | 4.87×10¹⁷ |
| 900 | 3×10²⁰ | −0.037 | −234 | −216 | −324 | −236 | −245 | 1.43×10¹⁸ |
| 900 | 10²¹ | +0.093 | −126 | −120 | −214 | −135 | −164 | 4.41×10¹⁸ |

With four different tenths of the k-points left out of the fit, the mean S at 300 K and 10¹⁹ electrons per cm³ is −417.1, −417.2, −417.0 and −416.6.

### Limits

The error bar on a Seebeck coefficient from the bands alone is its largest change when a tenth of the k-points is left out of the fit. That covers the sampling alone, and not the functional or the model. U − J is 2.2 eV on V d, as fixed by matching HSE06's moment in this compound; 1.7 eV on Mn d, as fixed by matching HSE06's moment in this compound. The moments were started parallel, as in the lowest of the calculated orders that fit this cell, and the cell ended with 15.0 μB. That state is kept at every temperature. That parts the two spins' edges by over 1.2 eV for holes and 144 meV for electrons. Once heat disorders the moments both spins would count alike, which can double a band's effective density of states and add up to (k/e) ln 2 to the size of its Seebeck coefficient. Any open shell's filling is the one in which the run settled, and wasn't compared with others. No power factor is given. Moments that heat has disordered would scatter the carriers and change their bands, which this calculation leaves out. The holes are so heavy that they may hop, and the Seebeck coefficient of a band then doesn't apply. The electrons are so heavy that they may hop, and the Seebeck coefficient of a band then doesn't apply. The bands are taken as rigid, and as they are at 0 K. Whether the crystal can be doped so far, or survives these temperatures, isn't decided here.
